# Polymorphs under pressure: K6Rb6Tl6Hg7Au7F32, polymorph F1

DFT here is VASP in r²SCAN+rVV10.

The nominal charges in K6Rb6Tl6Hg7Au7F32 are K +1, Rb +1, Tl +1, Hg +1, Au +1 and F -1.

## The polymorphs of K6Rb6Tl6Hg7Au7F32 under pressure

Pressure favours the denser polymorph, since its free energy rises at a rate equal to its volume. All are counted from F1, which has the lowest free energy at 300 K among those calculated in DFT, though it need not have the lowest static energy. To first order, one that lies ΔF above it and differs in volume by ΔV overtakes it at P = −ΔF/ΔV, where one GPa times one Å³ is 6.2415 meV. The static energy ΔE gives a second estimate, without vibrations or the orderings' entropy.

No new runs are needed for this. A static energy is that of the polymorph's lowest state, as it was relaxed for the ranking in r²SCAN+rVV10, with no spin–orbit coupling, and a volume is the mean over its states by their shares at 300 K. The free energies are those of the polymorphs' ranking, which adds the learned potential's harmonic vibrations and the orderings' entropy to DFT's energies. A relaxation settles a volume only roughly, so a ΔV within a chosen 0.5%, here 0.094 Å³/atom, is taken to leave the crossing unresolved.

| polymorph | volume (Å³/atom) | ΔV (Å³/atom) | ΔF at 300 K (meV/atom) | static ΔE (meV/atom) | crossing at 300 K (GPa) | static crossing (GPa) |
| --- | --- | --- | --- | --- | --- | --- |
| F1 | 18.803 | 0.000 | 0.00 | 0.00 | — | — |
| S103 | 19.082 | +0.279 | +5.51 | +3.73 | none | none |
| S57 | 19.046 | +0.243 | +5.72 | +3.99 | none | none |
| S36 | 18.887 | +0.084 | +5.92 | +4.70 | unresolved | unresolved |
| S82 | 18.864 | +0.061 | +6.37 | +4.47 | unresolved | unresolved |
| S95 | 19.049 | +0.246 | +6.54 | +5.51 | none | none |
| S73 | 19.231 | +0.428 | +7.22 | +5.87 | none | none |
| S48 | 19.256 | +0.453 | +8.62 | +7.06 | none | none |

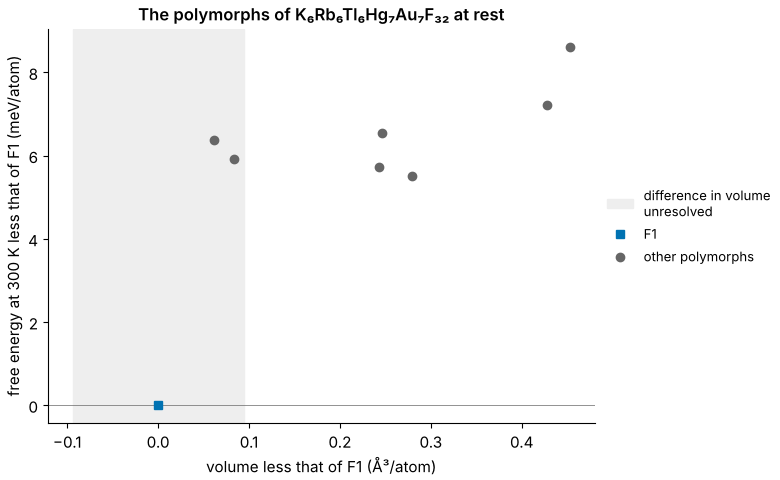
Each polymorph's free energy at 300 K against its static volume, both counted from those of F1. Pressure favours the points to the left.

First order neglects that two polymorphs may compress differently, so it holds only at a pressure that is small beside the bulk modulus. That of F1's main ordering, as Reuss's bound from its elastic tensor, is 28.3 GPa, and the order is followed to a fifth of it, 5.7 GPa. No polymorph that is more than 0.5% denser overtakes F1 at 300 K up to 5.7 GPa.

### How far to trust it

The thermal terms are the learned potential's and harmonic, which is poor for a polymorph with soft modes, and nothing here measures their error. The volumes are static ones at rest, so thermal expansion is left out. Only polymorphs that were calculated in DFT are compared, so a denser one that is high at rest would be missed, and so would decomposition into other compounds.
